# Raman spectra of a single crystal: GdHoScSnBr11, polymorph F1

The nominal charges in GdHoScSnBr11 are Gd +3, Ho +3, Sc +3, Sn +2 and Br -1.

## Ordering F1-156 (P1)

It stands for 53% of the polymorph at 300 K. Its modes are its own, so what follows isn't averaged with other orderings.

The modes are from r²SCAN+rVV10 with a Hubbard U of 3.78 eV on Gd, and the response to a field from HSE06, in our DFT code. The log of the vibrations tells of the spins, the U and the 4f electrons.

A single crystal shows a mode's Raman tensor entry by entry. With the laser polarised along i and the analyser along j, a line's area goes as the square of the entry ij, summed over a degenerate mode's partners, times (ν₀ − ν)⁴ (n + 1)/ν, as in a powder. The tensors are those calculated for the Raman spectrum, in the Cartesian axes of the relaxed cell, and are printed in its log.

The largest area is that of the mode at 169 cm⁻¹ (A) in the geometry xx, where the squared entry is 9.6828 Å⁴/amu. With that as 100, at 532 nm and 300 K, the areas are:

| cm⁻¹ | Symmetry | xx | yy | zz | yz | xz | xy |
| --- | --- | --- | --- | --- | --- | --- | --- |
| 21.4 | A | 0.0 | 0.3 | 0.1 | 0.0 | 0.3 | 0.0 |
| 26.2 | A | 0.3 | 1.0 | 0.2 | 0.0 | 0.3 | 0.1 |
| 27.3 | A | 0.2 | 0.4 | 0.0 | 0.4 | 0.0 | 0.3 |
| 28.2 | A | 1.1 | 14.1 | 0.1 | 0.2 | 1.5 | 1.8 |
| 29.2 | A | 1.1 | 2.8 | 0.5 | 12.5 | 1.3 | 1.8 |
| 31.2 | A | 0.1 | 0.9 | 0.5 | 5.0 | 0.4 | 0.6 |
| 32.6 | A | 0.0 | 0.8 | 0.0 | 0.2 | 0.1 | 0.1 |
| 33.2 | A | 0.2 | 4.3 | 0.1 | 0.1 | 0.3 | 0.5 |
| 33.7 | A | 0.1 | 1.2 | 0.4 | 0.0 | 0.2 | 0.1 |
| 35.7 | A | 0.0 | 0.0 | 0.1 | 0.0 | 0.0 | 0.1 |
| 36.3 | A | 0.5 | 1.3 | 0.9 | 0.0 | 0.0 | 0.2 |
| 37.4 | A | 0.0 | 0.0 | 0.0 | 0.0 | 0.0 | 0.0 |
| 38.4 | A | 0.2 | 0.2 | 1.9 | 0.0 | 0.3 | 0.4 |
| 39.9 | A | 0.2 | 0.2 | 1.0 | 0.1 | 0.0 | 0.6 |
| 40.5 | A | 0.0 | 0.1 | 0.1 | 0.2 | 0.0 | 0.1 |
| 41.8 | A | 4.3 | 7.0 | 4.3 | 0.2 | 0.3 | 3.0 |
| 42.4 | A | 0.3 | 0.0 | 0.1 | 0.0 | 0.1 | 0.4 |
| 42.8 | A | 1.6 | 3.3 | 2.6 | 0.0 | 0.0 | 1.2 |
| 43.5 | A | 0.3 | 3.3 | 2.8 | 0.0 | 0.0 | 0.3 |
| 44.2 | A | 0.4 | 0.2 | 0.0 | 0.0 | 0.0 | 0.1 |
| 45.5 | A | 0.8 | 2.6 | 1.7 | 0.0 | 0.1 | 0.3 |
| 46.2 | A | 0.0 | 3.8 | 3.8 | 0.1 | 0.4 | 0.9 |
| 47.2 | A | 3.4 | 0.0 | 0.9 | 0.0 | 0.1 | 4.0 |
| 47.4 | A | 1.0 | 2.1 | 0.0 | 0.1 | 0.0 | 0.5 |
| 48.2 | A | 8.1 | 6.6 | 1.8 | 2.2 | 0.9 | 6.1 |
| 49.8 | A | 0.2 | 0.1 | 0.0 | 0.2 | 0.0 | 0.0 |
| 52.1 | A | 0.0 | 0.0 | 4.9 | 0.0 | 0.0 | 0.0 |
| 52.9 | A | 2.7 | 2.9 | 0.2 | 0.2 | 0.0 | 0.8 |
| 53.8 | A | 0.1 | 1.3 | 0.0 | 1.5 | 0.2 | 0.1 |
| 54.5 | A | 0.0 | 0.6 | 15.5 | 0.2 | 0.0 | 0.0 |
| 55.5 | A | 1.7 | 0.4 | 23.8 | 1.8 | 0.2 | 0.0 |
| 57.0 | A | 1.2 | 0.6 | 0.2 | 0.0 | 0.3 | 0.2 |
| 57.5 | A | 0.2 | 0.0 | 1.1 | 0.5 | 0.1 | 0.0 |
| 58.9 | A | 0.4 | 0.5 | 1.5 | 0.0 | 0.3 | 0.3 |
| 59.3 | A | 1.4 | 0.4 | 3.9 | 0.0 | 0.5 | 0.6 |
| 60.0 | A | 0.1 | 1.0 | 13.3 | 0.0 | 0.5 | 0.0 |
| 61.4 | A | 0.0 | 0.0 | 0.5 | 0.2 | 0.1 | 0.0 |
| 62.2 | A | 0.2 | 0.0 | 6.3 | 0.3 | 1.3 | 0.2 |
| 62.5 | A | 2.6 | 0.2 | 25.2 | 0.6 | 3.3 | 0.4 |
| 63.8 | A | 0.1 | 2.4 | 7.6 | 0.8 | 1.1 | 0.6 |
| 64.3 | A | 0.6 | 0.7 | 3.0 | 2.9 | 0.1 | 0.2 |
| 64.9 | A | 1.0 | 1.2 | 2.8 | 0.0 | 0.3 | 0.3 |
| 65.5 | A | 3.8 | 0.0 | 0.9 | 1.2 | 3.2 | 0.2 |
| 66.2 | A | 0.4 | 0.1 | 7.4 | 0.3 | 0.2 | 0.0 |
| 67.4 | A | 0.1 | 1.0 | 21.8 | 0.6 | 0.2 | 0.0 |
| 68.2 | A | 0.8 | 1.3 | 0.1 | 0.1 | 0.1 | 0.1 |
| 69.5 | A | 0.1 | 4.7 | 0.5 | 5.0 | 0.0 | 0.0 |
| 69.8 | A | 0.0 | 2.0 | 0.0 | 0.6 | 0.6 | 0.1 |
| 70.4 | A | 0.4 | 0.0 | 0.0 | 0.3 | 0.7 | 0.3 |
| 70.8 | A | 0.0 | 2.5 | 8.5 | 0.0 | 0.4 | 0.6 |
| 72.8 | A | 0.0 | 1.4 | 3.5 | 1.7 | 3.7 | 0.7 |
| 73.2 | A | 0.6 | 0.0 | 3.2 | 0.0 | 0.0 | 0.0 |
| 73.9 | A | 0.0 | 0.9 | 1.4 | 0.6 | 0.7 | 0.1 |
| 74.5 | A | 0.0 | 2.2 | 0.4 | 11.4 | 0.9 | 0.0 |
| 75.0 | A | 0.7 | 1.4 | 0.8 | 21.3 | 3.7 | 0.4 |
| 75.6 | A | 0.2 | 0.2 | 1.4 | 15.6 | 3.5 | 0.5 |
| 75.9 | A | 1.0 | 0.6 | 25.5 | 3.6 | 0.6 | 0.0 |
| 76.9 | A | 0.2 | 0.0 | 0.1 | 3.7 | 1.1 | 0.2 |
| 77.5 | A | 0.0 | 2.6 | 0.8 | 16.8 | 0.8 | 0.0 |
| 78.5 | A | 4.6 | 3.1 | 30.9 | 2.2 | 2.6 | 0.0 |
| 79.5 | A | 0.0 | 0.6 | 0.0 | 4.3 | 0.2 | 0.2 |
| 79.9 | A | 0.3 | 0.6 | 0.4 | 0.0 | 0.0 | 0.2 |
| 81.0 | A | 0.0 | 0.0 | 0.1 | 2.4 | 0.1 | 0.0 |
| 81.9 | A | 0.4 | 10.4 | 2.2 | 0.0 | 1.9 | 0.1 |
| 82.1 | A | 0.1 | 4.8 | 1.0 | 0.5 | 0.3 | 0.1 |
| 82.9 | A | 0.4 | 8.7 | 5.3 | 0.7 | 1.4 | 0.2 |
| 83.4 | A | 0.4 | 0.2 | 0.0 | 0.0 | 0.2 | 0.0 |
| 84.0 | A | 0.0 | 1.3 | 5.6 | 0.5 | 1.0 | 0.0 |
| 84.4 | A | 5.3 | 3.9 | 0.6 | 0.3 | 1.1 | 2.3 |
| 85.5 | A | 0.2 | 0.3 | 1.0 | 0.0 | 0.1 | 0.2 |
| 85.8 | A | 0.1 | 0.4 | 0.3 | 1.4 | 0.1 | 0.0 |
| 86.4 | A | 0.4 | 1.2 | 0.2 | 0.4 | 0.1 | 0.6 |
| 88.6 | A | 0.3 | 0.0 | 0.0 | 2.5 | 0.1 | 0.0 |
| 89.0 | A | 0.1 | 0.0 | 0.6 | 0.7 | 0.6 | 0.0 |
| 90.7 | A | 0.3 | 0.0 | 0.5 | 0.6 | 0.0 | 0.0 |
| 91.3 | A | 0.0 | 0.3 | 0.0 | 0.1 | 0.0 | 0.0 |
| 93.3 | A | 0.8 | 0.7 | 0.7 | 0.6 | 0.3 | 0.5 |
| 95.0 | A | 0.2 | 0.4 | 0.4 | 0.0 | 0.0 | 0.0 |
| 96.9 | A | 1.8 | 0.4 | 6.6 | 1.0 | 0.9 | 1.2 |
| 97.7 | A | 2.0 | 5.8 | 2.1 | 7.2 | 0.8 | 0.6 |
| 99.1 | A | 0.2 | 5.4 | 6.4 | 0.3 | 0.4 | 0.3 |
| 99.7 | A | 2.2 | 7.2 | 11.2 | 0.3 | 2.4 | 1.9 |
| 100.7 | A | 2.2 | 1.5 | 23.7 | 5.8 | 0.9 | 1.2 |
| 101.2 | A | 0.6 | 0.0 | 3.3 | 0.1 | 0.2 | 0.1 |
| 101.8 | A | 0.2 | 0.7 | 1.7 | 0.0 | 0.1 | 0.3 |
| 102.6 | A | 0.2 | 0.0 | 0.2 | 0.1 | 0.1 | 0.0 |
| 103.1 | A | 0.6 | 0.0 | 1.7 | 0.0 | 0.2 | 0.1 |
| 104.0 | A | 1.3 | 0.5 | 0.6 | 0.1 | 0.5 | 0.0 |
| 104.5 | A | 5.6 | 0.9 | 13.8 | 1.6 | 0.8 | 1.3 |
| 105.9 | A | 0.5 | 0.2 | 0.9 | 0.1 | 0.2 | 0.0 |
| 107.0 | A | 0.0 | 0.1 | 0.9 | 0.0 | 0.2 | 0.0 |
| 108.6 | A | 3.0 | 0.9 | 2.5 | 0.0 | 0.4 | 0.4 |
| 110.3 | A | 9.8 | 3.3 | 0.8 | 5.6 | 1.3 | 0.7 |
| 111.2 | A | 0.0 | 0.7 | 0.4 | 0.1 | 0.0 | 0.1 |
| 111.7 | A | 0.1 | 0.2 | 0.8 | 0.4 | 0.2 | 0.0 |
| 112.3 | A | 2.2 | 2.2 | 1.7 | 0.2 | 0.4 | 0.4 |
| 113.9 | A | 5.7 | 0.0 | 0.5 | 0.0 | 0.1 | 0.3 |
| 114.2 | A | 8.4 | 0.0 | 0.3 | 0.0 | 0.2 | 1.4 |
| 115.0 | A | 6.1 | 0.0 | 0.4 | 0.1 | 0.3 | 0.5 |
| 116.2 | A | 0.4 | 0.0 | 0.0 | 0.1 | 0.0 | 0.0 |
| 117.0 | A | 0.0 | 0.6 | 0.0 | 0.1 | 0.1 | 0.6 |
| 117.7 | A | 2.3 | 0.1 | 0.0 | 0.1 | 0.0 | 0.3 |
| 118.9 | A | 4.7 | 0.3 | 0.4 | 3.2 | 0.2 | 3.0 |
| 121.2 | A | 5.2 | 0.8 | 1.9 | 0.0 | 0.1 | 0.5 |
| 122.4 | A | 0.0 | 0.1 | 0.7 | 0.3 | 0.0 | 0.0 |
| 123.3 | A | 1.0 | 0.4 | 0.2 | 0.0 | 0.0 | 0.0 |
| 123.8 | A | 2.3 | 0.3 | 0.0 | 0.0 | 0.0 | 1.0 |
| 124.6 | A | 0.9 | 0.0 | 0.7 | 1.2 | 0.1 | 3.0 |
| 125.4 | A | 4.3 | 8.5 | 2.3 | 0.2 | 0.2 | 1.2 |
| 125.6 | A | 0.0 | 0.3 | 0.1 | 0.0 | 0.0 | 0.0 |
| 126.9 | A | 8.4 | 0.3 | 1.2 | 0.0 | 0.1 | 0.6 |
| 127.6 | A | 0.1 | 0.1 | 0.1 | 0.2 | 0.1 | 0.0 |
| 128.0 | A | 0.0 | 0.2 | 0.0 | 0.0 | 0.0 | 0.4 |
| 128.6 | A | 0.5 | 0.3 | 0.2 | 0.1 | 0.2 | 0.4 |
| 129.9 | A | 17.1 | 2.2 | 1.2 | 0.2 | 0.6 | 7.3 |
| 131.0 | A | 3.0 | 0.0 | 0.1 | 0.6 | 0.3 | 0.0 |
| 131.3 | A | 0.7 | 0.8 | 0.0 | 0.2 | 0.0 | 0.5 |
| 132.1 | A | 0.4 | 0.0 | 0.0 | 0.1 | 0.3 | 0.0 |
| 133.6 | A | 0.8 | 0.1 | 0.6 | 0.0 | 0.0 | 0.1 |
| 134.3 | A | 0.0 | 0.1 | 0.4 | 0.1 | 0.0 | 0.0 |
| 135.1 | A | 0.0 | 0.0 | 0.3 | 0.0 | 0.0 | 0.1 |
| 135.9 | A | 4.6 | 0.5 | 0.1 | 0.0 | 0.0 | 0.1 |
| 136.0 | A | 0.5 | 0.1 | 0.0 | 0.0 | 0.0 | 0.1 |
| 136.9 | A | 4.8 | 0.0 | 0.1 | 0.0 | 0.0 | 0.1 |
| 139.6 | A | 2.4 | 0.2 | 0.1 | 0.0 | 0.0 | 0.1 |
| 141.6 | A | 3.7 | 0.0 | 0.1 | 0.1 | 0.0 | 1.4 |
| 141.8 | A | 12.6 | 0.9 | 0.0 | 0.0 | 0.2 | 1.6 |
| 143.3 | A | 1.6 | 0.9 | 0.4 | 0.0 | 0.0 | 0.0 |
| 143.5 | A | 1.2 | 0.2 | 0.2 | 0.0 | 0.1 | 0.0 |
| 144.4 | A | 15.9 | 1.5 | 2.1 | 0.0 | 0.1 | 0.2 |
| 144.7 | A | 0.1 | 0.1 | 0.0 | 0.0 | 0.1 | 0.0 |
| 145.3 | A | 0.3 | 0.3 | 0.1 | 0.0 | 0.0 | 0.0 |
| 146.4 | A | 0.1 | 0.0 | 0.0 | 0.0 | 0.1 | 0.0 |
| 147.3 | A | 0.2 | 0.3 | 0.2 | 0.1 | 0.1 | 0.2 |
| 148.9 | A | 1.3 | 1.2 | 0.0 | 0.0 | 0.3 | 2.2 |
| 149.6 | A | 0.7 | 0.0 | 0.0 | 0.0 | 0.1 | 0.1 |
| 150.1 | A | 3.5 | 14.8 | 2.7 | 0.1 | 0.2 | 0.1 |
| 150.8 | A | 13.2 | 19.2 | 7.5 | 0.1 | 0.2 | 0.0 |
| 151.8 | A | 1.8 | 5.1 | 1.0 | 0.1 | 0.0 | 0.1 |
| 154.2 | A | 14.8 | 1.0 | 2.1 | 0.1 | 0.0 | 0.1 |
| 154.5 | A | 20.3 | 0.6 | 3.3 | 0.1 | 0.1 | 1.9 |
| 156.2 | A | 28.8 | 0.2 | 0.5 | 0.2 | 0.0 | 2.3 |
| 156.9 | A | 46.8 | 3.0 | 4.6 | 0.0 | 0.1 | 3.0 |
| 157.3 | A | 0.0 | 0.1 | 0.0 | 0.0 | 0.0 | 0.1 |
| 160.8 | A | 0.9 | 0.0 | 0.3 | 0.0 | 0.0 | 0.1 |
| 161.6 | A | 24.0 | 0.1 | 21.9 | 0.2 | 2.8 | 1.5 |
| 162.2 | A | 20.3 | 0.8 | 9.6 | 0.0 | 0.6 | 1.6 |
| 163.6 | A | 1.7 | 0.1 | 0.3 | 0.0 | 0.1 | 0.0 |
| 165.9 | A | 18.5 | 1.2 | 5.6 | 0.1 | 0.7 | 0.1 |
| 167.7 | A | 0.5 | 0.3 | 0.3 | 0.0 | 0.0 | 0.1 |
| 169.1 | A | 100.0 | 13.4 | 9.2 | 0.0 | 0.3 | 8.1 |
| 169.2 | A | 0.0 | 4.5 | 0.8 | 0.3 | 0.6 | 4.3 |
| 170.3 | A | 2.1 | 0.4 | 0.0 | 0.0 | 0.0 | 0.3 |
| 171.5 | A | 7.0 | 0.3 | 0.0 | 0.1 | 1.4 | 0.5 |
| 172.9 | A | 0.6 | 0.1 | 0.1 | 0.0 | 0.0 | 0.0 |
| 174.7 | A | 0.0 | 0.2 | 0.2 | 0.1 | 1.0 | 0.0 |
| 177.0 | A | 3.0 | 0.3 | 1.7 | 0.0 | 0.2 | 0.2 |
| 177.3 | A | 0.3 | 0.1 | 0.2 | 0.0 | 0.0 | 0.1 |
| 179.5 | A | 1.3 | 0.1 | 0.1 | 0.0 | 0.2 | 0.0 |
| 179.9 | A | 1.5 | 0.4 | 0.7 | 0.0 | 0.1 | 0.1 |
| 180.5 | A | 0.6 | 0.1 | 0.0 | 0.0 | 0.1 | 0.0 |
| 184.5 | A | 1.6 | 0.9 | 1.7 | 0.0 | 0.1 | 0.0 |
| 188.3 | A | 0.3 | 0.5 | 0.3 | 0.0 | 0.0 | 0.0 |
| 191.7 | A | 0.1 | 0.3 | 0.1 | 0.0 | 0.0 | 0.0 |
| 193.3 | A | 3.2 | 2.9 | 4.0 | 0.0 | 0.0 | 0.0 |
| 196.3 | A | 0.0 | 0.0 | 0.1 | 0.1 | 0.0 | 0.0 |
| 218.6 | A | 0.1 | 0.0 | 0.0 | 0.0 | 0.0 | 0.1 |
| 226.8 | A | 0.0 | 0.0 | 0.0 | 0.1 | 0.0 | 0.0 |
| 236.4 | A | 0.0 | 0.0 | 0.2 | 0.0 | 0.0 | 0.0 |
| 238.2 | A | 0.3 | 0.6 | 0.1 | 0.1 | 0.1 | 0.0 |
| 239.3 | A | 0.1 | 0.0 | 0.0 | 0.0 | 0.1 | 0.0 |
| 246.8 | A | 0.5 | 0.8 | 0.9 | 0.0 | 0.0 | 0.0 |
| 253.3 | A | 1.4 | 1.5 | 0.3 | 0.0 | 0.4 | 0.0 |
| 260.0 | A | 0.0 | 0.1 | 0.0 | 0.0 | 0.0 | 0.0 |
| 267.3 | A | 0.2 | 0.5 | 1.1 | 0.0 | 0.2 | 0.0 |
| 269.4 | A | 0.6 | 0.2 | 0.8 | 0.0 | 0.0 | 0.0 |
| 274.9 | A | 0.0 | 0.1 | 0.1 | 0.0 | 0.0 | 0.0 |

The polar modes' values are for transverse waves, and a geometry that makes a longitudinal or an oblique wave would shift them.

The Raman tensors are static ones, which hold for a laser well below the crystal's electronic transitions. On its k-mesh, r²SCAN+rVV10+U gives a gap of 1.90 eV and a smallest direct gap of 2.01 eV. The HSE06 run for the field gives a gap of 2.70 eV on its own mesh. The laser's 2.33 eV lies within the range of these gaps, so the light may be absorbed, and the scattering may be resonant or nearly so.

These gaps are only a guide to where absorption starts, since semilocal functionals tend to make gaps too small, a k-mesh can miss the band edges, and excitons are left out. The modes' frequencies and symmetries don't depend on the laser, but the strengths are those of scattering far from resonance, and a spectrum measured with this laser may have different ones.

A band gap doesn't give the energies of any transitions within the f shell of Gd, which can lie below it. One near the laser's energy could change the lines' strengths. The 4f levels of Ho are in the core, so the gaps and the tensors leave out their transitions. Any that lie near or below the laser's energy could add resonance, luminescence or electronic Raman lines to a measured spectrum.

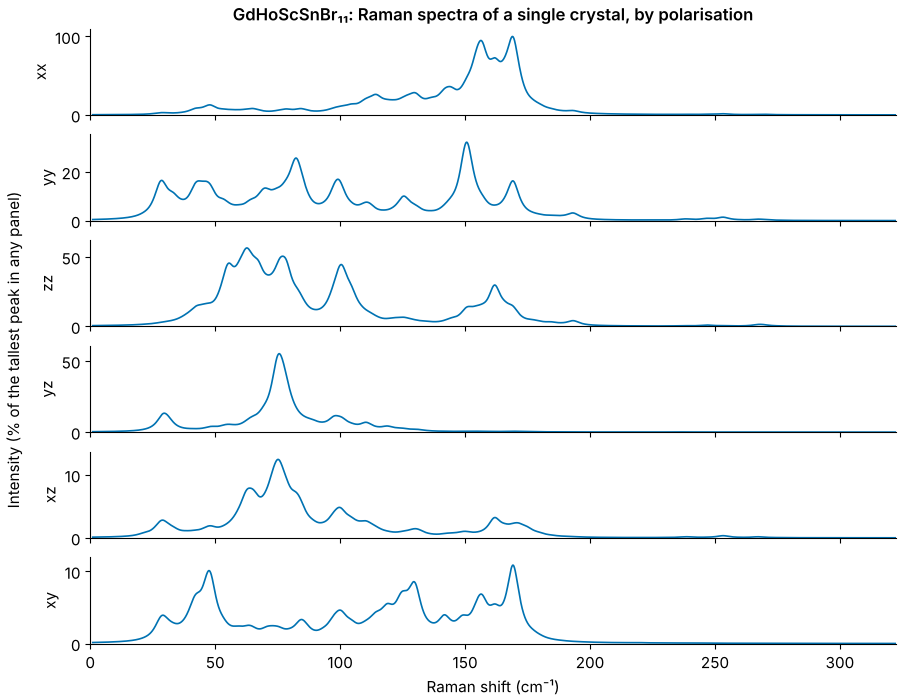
The Raman spectra of a single crystal of ordering F1-156 (P1) at 532 nm and 300 K, with resonance left out. Each panel's two letters are the Cartesian axes along which the incoming and the scattered light are polarised, and each has its own scale. Lines are drawn 6 cm⁻¹ wide.

## Ordering F1-1 (P-1)

It stands for 44% of the polymorph at 300 K. Its modes are its own, so what follows isn't averaged with other orderings.

The modes are from r²SCAN+rVV10 with a Hubbard U of 3.78 eV on Gd, and the response to a field from HSE06, in our DFT code. The log of the vibrations tells of the spins, the U and the 4f electrons.

A single crystal shows a mode's Raman tensor entry by entry. With the laser polarised along i and the analyser along j, a line's area goes as the square of the entry ij, summed over a degenerate mode's partners, times (ν₀ − ν)⁴ (n + 1)/ν, as in a powder. The tensors are those calculated for the Raman spectrum, in the Cartesian axes of the relaxed cell, and are printed in its log.

The largest area is that of the mode at 156 cm⁻¹ (Ag) in the geometry xx, where the squared entry is 7.5849 Å⁴/amu. With that as 100, at 532 nm and 300 K, the areas are:

| cm⁻¹ | Symmetry | xx | yy | zz | yz | xz | xy |
| --- | --- | --- | --- | --- | --- | --- | --- |
| 26.6 | Ag | 0.0 | 1.0 | 2.8 | 0.0 | 0.4 | 0.2 |
| 28.4 | Ag | 0.5 | 22.8 | 0.0 | 1.5 | 1.9 | 2.0 |
| 29.9 | Ag | 2.5 | 2.0 | 0.1 | 18.4 | 2.6 | 3.0 |
| 33.3 | Ag | 0.1 | 0.0 | 1.4 | 0.6 | 0.0 | 0.0 |
| 34.9 | Ag | 0.0 | 0.0 | 0.0 | 0.0 | 0.0 | 0.0 |
| 35.5 | Ag | 0.2 | 2.6 | 0.7 | 0.2 | 0.1 | 0.2 |
| 39.0 | Ag | 2.2 | 0.9 | 1.4 | 0.1 | 0.3 | 1.4 |
| 42.4 | Ag | 1.3 | 15.2 | 9.7 | 0.0 | 0.8 | 11.9 |
| 42.7 | Ag | 1.1 | 0.1 | 2.2 | 1.3 | 0.3 | 0.3 |
| 43.9 | Ag | 17.4 | 7.8 | 1.5 | 0.2 | 0.0 | 3.0 |
| 47.0 | Ag | 1.0 | 0.6 | 1.2 | 0.5 | 0.0 | 0.8 |
| 47.2 | Ag | 5.0 | 0.6 | 4.8 | 2.6 | 0.3 | 3.0 |
| 48.8 | Ag | 0.8 | 0.4 | 1.0 | 0.1 | 0.1 | 2.3 |
| 49.3 | Ag | 0.6 | 1.1 | 0.0 | 2.0 | 0.1 | 3.2 |
| 54.1 | Ag | 0.1 | 0.0 | 1.0 | 0.2 | 0.0 | 0.4 |
| 55.9 | Ag | 0.0 | 1.0 | 3.5 | 3.7 | 1.2 | 1.4 |
| 57.1 | Ag | 1.0 | 0.2 | 27.8 | 0.4 | 1.1 | 0.0 |
| 57.5 | Ag | 0.8 | 0.5 | 14.8 | 1.1 | 0.5 | 0.0 |
| 58.5 | Ag | 0.0 | 0.0 | 2.8 | 0.0 | 0.1 | 0.2 |
| 60.0 | Ag | 0.7 | 3.0 | 18.4 | 1.0 | 2.6 | 2.6 |
| 63.3 | Ag | 1.9 | 0.9 | 0.3 | 0.4 | 0.2 | 0.1 |
| 64.8 | Ag | 6.5 | 1.7 | 23.6 | 0.7 | 9.5 | 2.1 |
| 66.8 | Ag | 0.0 | 0.6 | 1.5 | 0.6 | 0.0 | 0.3 |
| 67.5 | Ag | 0.0 | 0.0 | 38.5 | 0.3 | 0.3 | 0.3 |
| 69.3 | Ag | 0.1 | 6.5 | 4.7 | 3.5 | 1.0 | 0.0 |
| 71.4 | Ag | 0.4 | 1.7 | 1.8 | 1.4 | 1.2 | 0.7 |
| 72.6 | Ag | 0.0 | 9.0 | 28.9 | 0.1 | 3.1 | 0.9 |
| 74.2 | Ag | 0.2 | 0.2 | 0.1 | 4.0 | 0.0 | 0.3 |
| 75.9 | Ag | 0.5 | 0.9 | 11.9 | 18.0 | 0.0 | 0.6 |
| 76.1 | Ag | 0.9 | 1.4 | 2.7 | 58.5 | 4.8 | 2.9 |
| 77.3 | Ag | 6.9 | 5.3 | 48.8 | 3.5 | 5.5 | 0.2 |
| 80.6 | Ag | 0.1 | 0.1 | 0.5 | 0.1 | 0.0 | 0.0 |
| 81.8 | Ag | 0.7 | 12.1 | 2.5 | 0.0 | 0.0 | 0.3 |
| 82.2 | Ag | 0.5 | 18.1 | 5.2 | 0.3 | 1.1 | 1.2 |
| 83.6 | Ag | 0.0 | 0.3 | 1.8 | 11.6 | 0.3 | 0.1 |
| 84.3 | Ag | 3.7 | 10.7 | 18.9 | 1.1 | 8.9 | 0.5 |
| 85.9 | Ag | 0.6 | 0.0 | 4.9 | 0.7 | 0.9 | 1.5 |
| 88.4 | Ag | 0.9 | 0.5 | 1.0 | 0.3 | 0.1 | 0.5 |
| 91.3 | Ag | 0.0 | 0.0 | 0.0 | 4.3 | 0.1 | 0.2 |
| 93.4 | Ag | 0.0 | 0.0 | 0.0 | 2.0 | 0.1 | 0.1 |
| 96.5 | Ag | 1.4 | 0.7 | 0.0 | 13.7 | 4.6 | 7.4 |
| 98.3 | Ag | 3.9 | 0.0 | 5.2 | 0.2 | 1.1 | 0.9 |
| 100.2 | Ag | 2.9 | 6.5 | 11.9 | 1.4 | 0.3 | 2.1 |
| 101.7 | Ag | 11.0 | 3.0 | 40.0 | 0.5 | 3.6 | 2.4 |
| 102.4 | Ag | 0.8 | 0.5 | 0.2 | 0.3 | 0.0 | 0.0 |
| 103.6 | Ag | 0.3 | 0.3 | 1.9 | 0.8 | 1.0 | 0.1 |
| 108.2 | Ag | 0.6 | 11.3 | 12.2 | 0.5 | 0.1 | 2.4 |
| 111.7 | Ag | 10.3 | 0.3 | 2.9 | 4.3 | 0.0 | 3.9 |
| 113.3 | Ag | 14.7 | 0.5 | 2.2 | 0.1 | 1.7 | 0.0 |
| 113.9 | Ag | 10.1 | 0.8 | 0.7 | 0.1 | 1.2 | 3.1 |
| 116.9 | Ag | 10.9 | 0.4 | 2.2 | 0.0 | 0.0 | 2.2 |
| 117.4 | Ag | 3.8 | 0.0 | 0.0 | 0.0 | 0.0 | 0.1 |
| 120.3 | Ag | 2.5 | 0.0 | 0.3 | 0.0 | 0.1 | 0.0 |
| 121.8 | Ag | 0.2 | 6.5 | 3.3 | 4.9 | 0.5 | 2.0 |
| 122.7 | Ag | 5.8 | 2.5 | 4.5 | 0.4 | 0.2 | 3.5 |
| 126.8 | Ag | 13.1 | 7.8 | 0.4 | 0.1 | 0.1 | 0.0 |
| 127.9 | Ag | 5.5 | 0.1 | 2.0 | 0.0 | 0.0 | 0.6 |
| 128.9 | Ag | 0.2 | 0.0 | 0.2 | 0.2 | 0.0 | 0.0 |
| 130.8 | Ag | 1.4 | 0.7 | 0.3 | 0.7 | 0.3 | 1.4 |
| 132.2 | Ag | 3.6 | 0.6 | 1.7 | 0.4 | 0.3 | 0.0 |
| 132.8 | Ag | 33.2 | 0.4 | 2.9 | 1.7 | 0.3 | 0.0 |
| 134.2 | Ag | 1.7 | 0.3 | 0.1 | 0.0 | 0.0 | 0.0 |
| 136.2 | Ag | 5.5 | 1.0 | 0.0 | 0.4 | 0.4 | 2.6 |
| 137.6 | Ag | 1.3 | 0.1 | 2.0 | 0.0 | 0.1 | 0.1 |
| 139.6 | Ag | 4.8 | 0.7 | 0.0 | 0.0 | 0.5 | 0.4 |
| 142.2 | Ag | 34.4 | 0.5 | 0.3 | 0.0 | 0.0 | 3.4 |
| 143.0 | Ag | 5.6 | 1.3 | 0.5 | 0.1 | 0.0 | 0.4 |
| 145.1 | Ag | 0.3 | 0.4 | 0.0 | 0.1 | 0.0 | 0.0 |
| 145.9 | Ag | 1.9 | 0.0 | 0.5 | 0.0 | 0.0 | 1.4 |
| 147.3 | Ag | 8.0 | 34.6 | 8.7 | 0.0 | 0.2 | 3.1 |
| 151.9 | Ag | 19.7 | 0.0 | 5.9 | 0.0 | 0.0 | 2.6 |
| 154.2 | Ag | 2.1 | 1.0 | 0.1 | 0.3 | 0.0 | 1.0 |
| 156.4 | Ag | 100.0 | 9.5 | 6.4 | 0.0 | 0.0 | 7.9 |
| 160.3 | Ag | 6.7 | 0.2 | 2.3 | 0.0 | 0.0 | 1.0 |
| 161.5 | Ag | 38.5 | 0.8 | 29.9 | 0.5 | 2.9 | 5.1 |
| 165.8 | Ag | 72.7 | 6.3 | 19.7 | 0.1 | 0.4 | 0.0 |
| 166.8 | Ag | 3.3 | 0.3 | 0.2 | 0.5 | 1.2 | 2.7 |
| 170.0 | Ag | 64.2 | 5.0 | 1.2 | 0.1 | 2.5 | 2.0 |
| 171.4 | Ag | 21.5 | 3.9 | 2.4 | 0.0 | 0.0 | 5.9 |
| 173.8 | Ag | 1.0 | 0.0 | 0.3 | 0.0 | 0.0 | 1.9 |
| 176.0 | Ag | 7.5 | 0.7 | 5.4 | 0.1 | 0.8 | 1.3 |
| 181.4 | Ag | 0.7 | 0.1 | 0.0 | 0.1 | 0.3 | 0.0 |
| 185.0 | Ag | 0.0 | 0.1 | 0.0 | 0.1 | 0.0 | 0.3 |
| 191.7 | Ag | 6.3 | 6.7 | 5.4 | 0.0 | 0.3 | 0.0 |
| 208.7 | Ag | 0.0 | 0.2 | 0.1 | 0.2 | 0.0 | 0.2 |
| 231.0 | Ag | 0.0 | 0.1 | 0.2 | 0.1 | 0.0 | 0.0 |
| 246.6 | Ag | 0.9 | 1.0 | 0.9 | 0.0 | 0.3 | 0.0 |
| 253.1 | Ag | 1.4 | 1.8 | 0.5 | 0.0 | 0.1 | 0.0 |
| 264.2 | Ag | 0.4 | 0.5 | 3.2 | 0.1 | 0.5 | 0.0 |
| 273.6 | Ag | 0.8 | 0.1 | 0.1 | 0.0 | 0.0 | 0.0 |

The Raman tensors are static ones, which hold for a laser well below the crystal's electronic transitions. On its k-mesh, r²SCAN+rVV10+U gives a gap of 2.00 eV and a smallest direct gap of 2.11 eV. The HSE06 run for the field gives a gap of 2.79 eV on its own mesh. The laser's 2.33 eV lies within the range of these gaps, so the light may be absorbed, and the scattering may be resonant or nearly so.

These gaps are only a guide to where absorption starts, since semilocal functionals tend to make gaps too small, a k-mesh can miss the band edges, and excitons are left out. The modes' frequencies and symmetries don't depend on the laser, but the strengths are those of scattering far from resonance, and a spectrum measured with this laser may have different ones.

A band gap doesn't give the energies of any transitions within the f shell of Gd, which can lie below it. One near the laser's energy could change the lines' strengths. The 4f levels of Ho are in the core, so the gaps and the tensors leave out their transitions. Any that lie near or below the laser's energy could add resonance, luminescence or electronic Raman lines to a measured spectrum.

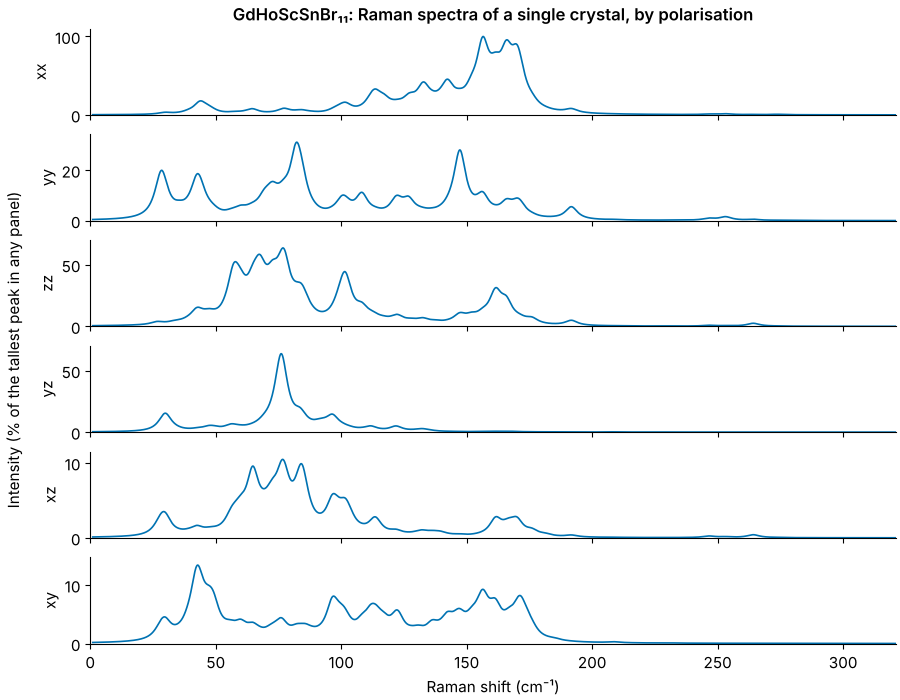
The Raman spectra of a single crystal of ordering F1-1 (P-1) at 532 nm and 300 K, with resonance left out. Each panel's two letters are the Cartesian axes along which the incoming and the scattered light are polarised, and each has its own scale. Lines are drawn 6 cm⁻¹ wide.
